# Raman spectrum: PtPb3Cl10, polymorph S6

The nominal charges in PtPb3Cl10 are Pt +4, Pb +2 and Cl -1.

## The Raman tensors

A vibration scatters light if it changes the polarisability. The modes are from r²SCAN+rVV10. Third-order perturbation theory in r²SCAN, in our DFT code, gives how a shift of each atom changes the cell's polarisability. It bounds its own error by the change between its k-meshes and by a sum rule.

It returned these slopes of the polarisability in Å², for a shift of each atom along each axis, and 0.348 Å² as the bound on any one's error. They were then made to sum to zero over the atoms, and averaged over the symmetry.

| Atom | Shift | xx | yy | zz | yz | xz | xy |
| --- | --- | --- | --- | --- | --- | --- | --- |
| Cl1 | x | -0.2516 | -3.1507 | -3.3501 | -1.3336 | -6.1760 | 2.4583 |
| Cl1 | y | 1.4338 | 1.1886 | -2.1559 | -6.9388 | -1.2650 | -3.3230 |
| Cl1 | z | -4.2706 | -4.7879 | -20.3152 | -1.0975 | -4.1684 | -1.3335 |
| Cl2 | x | 34.9073 | 4.7796 | 6.6547 | 0.4590 | -1.0499 | 7.2148 |
| Cl2 | y | 8.6986 | 2.0070 | 1.7025 | -3.8122 | -1.8631 | 7.3824 |
| Cl2 | z | 1.0522 | -4.6224 | -3.3574 | 2.7554 | 10.0443 | 0.6506 |
| Cl3 | x | 0.3826 | 0.5936 | -1.5980 | 0.8861 | -0.7599 | 0.2338 |
| Cl3 | y | 1.6561 | 8.4460 | -0.7991 | -2.9104 | 2.3634 | -2.4641 |
| Cl3 | z | -5.6265 | -7.1893 | -7.5168 | -0.5210 | -0.1355 | 1.5312 |
| Cl4 | x | 0.3826 | 0.5936 | -1.5980 | -0.8861 | -0.7599 | -0.2338 |
| Cl4 | y | -1.6561 | -8.4460 | 0.7991 | -2.9104 | -2.3634 | -2.4641 |
| Cl4 | z | -5.6265 | -7.1893 | -7.5168 | 0.5210 | -0.1355 | -1.5312 |
| Cl5 | x | 4.6942 | 0.8397 | 1.1282 | 0.6786 | 7.5807 | -2.0643 |
| Cl5 | y | -2.2059 | -1.0467 | -1.0147 | 6.9017 | 2.0215 | -0.1567 |
| Cl5 | z | 7.2866 | 4.9944 | 23.8703 | -1.5463 | 3.0968 | 0.5109 |
| Cl6 | x | -35.3970 | -6.1628 | -4.3827 | -0.3054 | 5.7396 | -1.4523 |
| Cl6 | y | 2.3116 | -5.2602 | -1.6998 | -0.3778 | -2.0275 | -7.1606 |
| Cl6 | z | 8.8106 | -0.4513 | 0.7421 | -3.3108 | -5.4888 | 0.0255 |
| Cl7 | x | 34.9073 | 4.7796 | 6.6547 | -0.4590 | -1.0499 | -7.2148 |
| Cl7 | y | -8.6986 | -2.0070 | -1.7025 | -3.8122 | 1.8631 | 7.3824 |
| Cl7 | z | 1.0522 | -4.6224 | -3.3574 | -2.7554 | 10.0443 | -0.6506 |
| Cl8 | x | 4.6942 | 0.8397 | 1.1282 | -0.6786 | 7.5807 | 2.0643 |
| Cl8 | y | 2.2059 | 1.0467 | 1.0147 | 6.9017 | -2.0215 | -0.1567 |
| Cl8 | z | 7.2866 | 4.9944 | 23.8703 | 1.5463 | 3.0968 | -0.5109 |
| Cl9 | x | 5.6451 | 7.7183 | 3.2384 | -1.0405 | -1.2735 | -7.3894 |
| Cl9 | y | -4.5400 | -46.8870 | -2.7602 | -1.5455 | -1.5715 | 6.5729 |
| Cl9 | z | -0.8073 | -1.1974 | 0.8401 | -5.2737 | 2.6265 | -1.7117 |
| Cl10 | x | 5.6451 | 7.7183 | 3.2384 | 1.0405 | -1.2735 | 7.3894 |
| Cl10 | y | 4.5400 | 46.8870 | 2.7602 | -1.5455 | 1.5715 | 6.5729 |
| Cl10 | z | -0.8073 | -1.1974 | 0.8401 | 5.2737 | 2.6265 | 1.7117 |
| Cl11 | x | -3.7555 | -4.2634 | -2.4306 | -1.0619 | -0.7687 | -4.8149 |
| Cl11 | y | -2.3949 | -44.8431 | -7.3909 | 9.1385 | 0.5400 | -3.7033 |
| Cl11 | z | -0.2877 | 11.3272 | -1.6777 | -10.9839 | -3.5422 | -0.1976 |
| Cl12 | x | -3.7555 | -4.2634 | -2.4306 | 1.0619 | -0.7687 | 4.8149 |
| Cl12 | y | 2.3949 | 44.8431 | 7.3909 | 9.1385 | -0.5400 | -3.7033 |
| Cl12 | z | -0.2877 | 11.3272 | -1.6777 | 10.9839 | -3.5422 | 0.1976 |
| Cl13 | x | -4.1958 | 6.0914 | 0.5912 | 3.5436 | -1.2731 | -3.5239 |
| Cl13 | y | 0.9709 | 2.5837 | 0.9777 | 0.5546 | -0.0207 | 2.5883 |
| Cl13 | z | 0.0246 | -0.7935 | 0.5529 | 0.3503 | 0.9455 | 0.5750 |
| Cl14 | x | -4.1958 | 6.0914 | 0.5912 | -3.5436 | -1.2731 | 3.5239 |
| Cl14 | y | -0.9709 | -2.5837 | -0.9777 | 0.5546 | 0.0207 | 2.5883 |
| Cl14 | z | 0.0246 | -0.7935 | 0.5529 | -0.3503 | 0.9455 | -0.5750 |
| Cl15 | x | -0.2516 | -3.1507 | -3.3501 | 1.3336 | -6.1760 | -2.4583 |
| Cl15 | y | -1.4338 | -1.1886 | 2.1559 | -6.9388 | 1.2650 | -3.3230 |
| Cl15 | z | -4.2706 | -4.7879 | -20.3152 | 1.0975 | -4.1684 | 1.3335 |
| Cl16 | x | -35.3970 | -6.1628 | -4.3827 | 0.3054 | 5.7396 | 1.4523 |
| Cl16 | y | -2.3116 | 5.2602 | 1.6998 | -0.3778 | 2.0275 | -7.1606 |
| Cl16 | z | 8.8106 | -0.4513 | 0.7421 | 3.3108 | -5.4888 | -0.0255 |
| Cl17 | x | -11.6798 | 4.0880 | -1.5517 | -1.3808 | 4.2184 | -2.2812 |
| Cl17 | y | -0.4269 | -0.8755 | 5.4444 | -0.9432 | -4.2775 | 3.3598 |
| Cl17 | z | 0.8711 | 1.1317 | -4.5790 | 2.9143 | -0.8009 | -2.9445 |
| Cl18 | x | -11.6798 | 4.0880 | -1.5517 | 1.3808 | 4.2184 | 2.2812 |
| Cl18 | y | 0.4269 | 0.8755 | -5.4444 | -0.9432 | 4.2775 | 3.3598 |
| Cl18 | z | 0.8711 | 1.1317 | -4.5790 | -2.9143 | -0.8009 | 2.9445 |
| Cl19 | x | 2.9647 | -2.3796 | -1.0057 | -2.2093 | -2.8561 | 0.2458 |
| Cl19 | y | 2.8131 | 1.8964 | 5.6819 | 0.7422 | -4.0622 | -1.2582 |
| Cl19 | z | -0.1287 | 1.8406 | 10.4316 | 5.5713 | -1.6761 | -1.0992 |
| Cl20 | x | 2.9647 | -2.3796 | -1.0057 | 2.2093 | -2.8561 | -0.2458 |
| Cl20 | y | -2.8131 | -1.8964 | -5.6819 | 0.7422 | 4.0622 | -1.2582 |
| Cl20 | z | -0.1287 | 1.8406 | 10.4316 | -5.5713 | -1.6761 | 1.0992 |
| Pt1 | x | -1.3198 | -0.8057 | -0.6185 | -0.3645 | 0.3207 | -2.3832 |
| Pt1 | y | 1.3230 | -0.2964 | -2.0378 | -0.6389 | 1.4590 | -1.6346 |
| Pt1 | z | -4.2286 | 1.3046 | -1.6181 | -2.3902 | -0.9868 | -1.4629 |
| Pt2 | x | -1.3198 | -0.8057 | -0.6185 | 0.3645 | 0.3207 | 2.3832 |
| Pt2 | y | -1.3230 | 0.2964 | 2.0378 | -0.6389 | -1.4590 | -1.6346 |
| Pt2 | z | -4.2286 | 1.3046 | -1.6181 | 2.3902 | -0.9868 | 1.4629 |
| Pb1 | x | 2.4477 | -4.5147 | -1.2605 | 1.3582 | -4.4922 | 3.1356 |
| Pb1 | y | 6.1168 | 8.6891 | -0.7393 | 3.6576 | 1.2138 | 1.2102 |
| Pb1 | z | -6.7079 | 0.2350 | 2.5978 | 2.4736 | -0.7575 | 3.9683 |
| Pb2 | x | 2.4477 | -4.5147 | -1.2605 | -1.3582 | -4.4922 | -3.1356 |
| Pb2 | y | -6.1168 | -8.6891 | 0.7393 | 3.6576 | -1.2138 | 1.2102 |
| Pb2 | z | -6.7079 | 0.2350 | 2.5978 | -2.4736 | -0.7575 | -3.9683 |
| Pb3 | x | 7.3983 | 9.1859 | 7.7765 | -3.8693 | -1.8247 | 1.8322 |
| Pb3 | y | 1.0523 | -5.9782 | -5.1951 | 1.2640 | -2.7737 | 1.2379 |
| Pb3 | z | -1.8779 | 3.6255 | -0.4730 | -4.2696 | 2.1304 | 0.3303 |
| Pb4 | x | 7.3983 | 9.1859 | 7.7765 | 3.8693 | -1.8247 | -1.8322 |
| Pb4 | y | -1.0523 | 5.9782 | 5.1951 | 1.2640 | 2.7737 | 1.2379 |
| Pb4 | z | -1.8779 | 3.6255 | -0.4730 | 4.2696 | 2.1304 | -0.3303 |
| Pb5 | x | -1.8404 | -12.0198 | -3.1911 | -3.0217 | 2.6149 | 1.1872 |
| Pb5 | y | 10.1705 | 15.8465 | 10.9436 | -5.0917 | -7.0978 | -2.6509 |
| Pb5 | z | 5.8901 | -5.4171 | 0.5024 | 7.6621 | -1.2872 | -2.0339 |
| Pb6 | x | -1.8404 | -12.0198 | -3.1911 | 3.0217 | 2.6149 | -1.1872 |
| Pb6 | y | -10.1705 | -15.8465 | -10.9436 | -5.0917 | 7.0978 | -2.6509 |
| Pb6 | z | 5.8901 | -5.4171 | 0.5024 | -7.6621 | -1.2872 | 2.0339 |

Summing over the atoms with a mode's eigenvector, over the roots of the masses, gives its Raman tensor, in Å²/√amu. A degenerate mode has one for each partner.

| cm⁻¹ | Symmetry | xx | yy | zz | yz | xz | xy |
| --- | --- | --- | --- | --- | --- | --- | --- |
| 29.9 | A′ | -0.462 | -0.239 | -0.355 | 0.000 | 0.067 | 0.000 |
| 30.1 | A″ | 0.000 | 0.000 | 0.000 | -0.081 | 0.000 | -0.042 |
| 30.6 | A′ | 0.073 | 0.290 | 0.032 | 0.000 | -0.160 | 0.000 |
| 32.3 | A″ | 0.000 | 0.000 | 0.000 | 0.183 | 0.000 | -0.128 |
| 34.2 | A″ | 0.000 | 0.000 | 0.000 | 0.554 | 0.000 | -0.223 |
| 34.4 | A′ | 0.124 | -0.841 | 0.063 | 0.000 | -0.467 | 0.000 |
| 37.1 | A′ | -0.010 | 0.559 | -0.367 | 0.000 | -0.054 | 0.000 |
| 38.2 | A″ | 0.000 | 0.000 | 0.000 | -0.033 | 0.000 | 0.136 |
| 38.7 | A′ | -0.269 | 0.870 | -0.015 | 0.000 | 0.287 | 0.000 |
| 44.0 | A″ | 0.000 | 0.000 | 0.000 | 0.190 | 0.000 | 0.235 |
| 46.4 | A″ | 0.000 | 0.000 | 0.000 | 0.395 | 0.000 | 0.072 |
| 48.6 | A′ | -0.768 | -0.315 | -0.132 | 0.000 | 0.107 | 0.000 |
| 51.8 | A′ | -0.452 | 0.342 | 0.022 | 0.000 | 0.072 | 0.000 |
| 53.5 | A″ | 0.000 | 0.000 | 0.000 | 0.318 | 0.000 | 0.226 |
| 54.8 | A′ | -0.158 | 0.462 | 0.256 | 0.000 | -0.152 | 0.000 |
| 55.2 | A″ | 0.000 | 0.000 | 0.000 | -0.151 | 0.000 | 0.318 |
| 59.9 | A′ | 0.105 | -0.644 | 0.061 | 0.000 | -0.262 | 0.000 |
| 62.7 | A″ | 0.000 | 0.000 | 0.000 | -0.263 | 0.000 | 0.090 |
| 63.7 | A″ | 0.000 | 0.000 | 0.000 | 0.126 | 0.000 | -0.095 |
| 64.5 | A′ | 0.370 | 0.112 | -0.141 | 0.000 | 0.096 | 0.000 |
| 69.4 | A″ | 0.000 | 0.000 | 0.000 | -0.151 | 0.000 | -0.208 |
| 70.8 | A′ | -0.203 | -0.783 | -0.527 | 0.000 | 0.147 | 0.000 |
| 79.4 | A′ | -0.015 | 1.009 | 0.363 | 0.000 | -0.317 | 0.000 |
| 80.2 | A″ | 0.000 | 0.000 | 0.000 | -0.409 | 0.000 | 0.260 |
| 80.5 | A′ | -0.008 | -0.302 | -0.224 | 0.000 | -0.241 | 0.000 |
| 84.7 | A″ | 0.000 | 0.000 | 0.000 | -0.237 | 0.000 | 0.203 |
| 92.9 | A′ | 1.412 | 0.366 | -0.147 | 0.000 | 0.159 | 0.000 |
| 94.1 | A″ | 0.000 | 0.000 | 0.000 | -0.044 | 0.000 | -0.305 |
| 95.2 | A′ | -1.264 | -1.412 | -0.840 | 0.000 | -0.120 | 0.000 |
| 96.0 | A″ | 0.000 | 0.000 | 0.000 | 0.168 | 0.000 | 0.263 |
| 101.1 | A″ | 0.000 | 0.000 | 0.000 | 0.151 | 0.000 | 0.186 |
| 105.1 | A′ | -0.882 | 0.379 | -0.524 | 0.000 | 0.396 | 0.000 |
| 106.8 | A″ | 0.000 | 0.000 | 0.000 | -0.002 | 0.000 | -0.343 |
| 113.3 | A″ | 0.000 | 0.000 | 0.000 | 0.034 | 0.000 | -0.222 |
| 113.8 | A′ | -0.373 | 1.554 | -0.551 | 0.000 | -0.336 | 0.000 |
| 123.7 | A″ | 0.000 | 0.000 | 0.000 | -0.358 | 0.000 | 0.174 |
| 124.8 | A′ | 0.954 | -1.101 | 0.947 | 0.000 | -0.191 | 0.000 |
| 131.2 | A′ | -0.182 | 0.083 | 0.316 | 0.000 | 0.039 | 0.000 |
| 131.2 | A″ | 0.000 | 0.000 | 0.000 | 0.460 | 0.000 | -0.484 |
| 135.4 | A′ | 0.219 | 1.646 | -0.576 | 0.000 | -0.212 | 0.000 |
| 141.8 | A″ | 0.000 | 0.000 | 0.000 | -0.465 | 0.000 | -0.981 |
| 143.5 | A′ | -0.814 | 0.816 | -0.523 | 0.000 | -0.261 | 0.000 |
| 145.3 | A″ | 0.000 | 0.000 | 0.000 | -1.549 | 0.000 | 0.764 |
| 148.8 | A′ | 1.656 | -0.568 | -0.312 | 0.000 | -0.503 | 0.000 |
| 149.5 | A″ | 0.000 | 0.000 | 0.000 | 0.143 | 0.000 | -0.058 |
| 152.1 | A′ | -0.707 | -0.016 | -0.004 | 0.000 | -1.086 | 0.000 |
| 154.3 | A″ | 0.000 | 0.000 | 0.000 | -2.302 | 0.000 | 0.292 |
| 156.2 | A′ | 0.400 | -0.472 | -1.699 | 0.000 | 2.130 | 0.000 |
| 160.0 | A′ | -2.409 | 3.164 | 0.739 | 0.000 | -0.542 | 0.000 |
| 160.7 | A″ | 0.000 | 0.000 | 0.000 | 1.789 | 0.000 | 0.621 |
| 163.3 | A″ | 0.000 | 0.000 | 0.000 | 1.025 | 0.000 | -1.745 |
| 169.5 | A′ | -1.747 | 0.682 | 0.380 | 0.000 | 2.306 | 0.000 |
| 173.0 | A′ | 0.961 | 1.441 | 0.021 | 0.000 | -1.590 | 0.000 |
| 173.6 | A″ | 0.000 | 0.000 | 0.000 | 0.715 | 0.000 | 1.314 |
| 178.2 | A″ | 0.000 | 0.000 | 0.000 | 0.932 | 0.000 | 0.211 |
| 178.2 | A′ | 0.383 | 0.326 | -0.575 | 0.000 | -0.170 | 0.000 |
| 182.7 | A″ | 0.000 | 0.000 | 0.000 | 0.305 | 0.000 | -0.285 |
| 185.1 | A″ | 0.000 | 0.000 | 0.000 | -0.844 | 0.000 | -0.341 |
| 187.0 | A′ | 0.333 | 0.890 | -0.876 | 0.000 | -0.382 | 0.000 |
| 188.6 | A′ | -1.174 | 1.045 | 1.307 | 0.000 | -1.067 | 0.000 |
| 192.1 | A′ | -0.723 | -0.185 | -1.052 | 0.000 | 0.616 | 0.000 |
| 196.1 | A″ | 0.000 | 0.000 | 0.000 | 2.101 | 0.000 | 1.287 |
| 201.7 | A′ | 1.489 | 0.871 | -0.111 | 0.000 | 1.008 | 0.000 |
| 202.8 | A″ | 0.000 | 0.000 | 0.000 | -1.337 | 0.000 | -0.059 |
| 203.0 | A″ | 0.000 | 0.000 | 0.000 | 0.075 | 0.000 | 0.612 |
| 217.6 | A′ | -1.558 | 0.202 | -2.198 | 0.000 | 0.557 | 0.000 |
| 220.9 | A′ | 1.139 | 2.490 | 1.707 | 0.000 | 0.371 | 0.000 |
| 225.7 | A″ | 0.000 | 0.000 | 0.000 | -0.334 | 0.000 | 0.565 |
| 237.8 | A″ | 0.000 | 0.000 | 0.000 | -0.381 | 0.000 | 0.820 |
| 299.5 | A′ | 2.521 | 2.752 | -3.967 | 0.000 | -1.640 | 0.000 |
| 300.9 | A″ | 0.000 | 0.000 | 0.000 | 0.466 | 0.000 | 0.213 |
| 309.5 | A′ | -6.177 | 7.239 | 0.274 | 0.000 | 1.062 | 0.000 |
| 310.4 | A″ | 0.000 | 0.000 | 0.000 | -1.350 | 0.000 | 2.218 |
| 316.4 | A″ | 0.000 | 0.000 | 0.000 | -1.181 | 0.000 | 0.450 |
| 317.8 | A′ | -3.996 | -5.942 | -2.110 | 0.000 | 0.574 | 0.000 |
| 329.5 | A′ | 1.739 | -7.952 | 0.774 | 0.000 | -0.446 | 0.000 |
| 330.2 | A″ | 0.000 | 0.000 | 0.000 | 0.318 | 0.000 | 2.064 |
| 332.6 | A′ | -3.627 | -3.081 | 1.862 | 0.000 | 0.828 | 0.000 |
| 336.5 | A″ | 0.000 | 0.000 | 0.000 | 0.487 | 0.000 | -1.095 |
| 342.2 | A″ | 0.000 | 0.000 | 0.000 | 0.668 | 0.000 | -0.218 |
| 346.7 | A′ | -8.216 | -8.528 | -6.244 | 0.000 | -0.207 | 0.000 |

## The lines of a powder

A powder sees only a tensor's mean a and its anisotropy γ, summed in squares over any partners. The activity, here for each primitive cell, is 45a² + 7γ², and the depolarisation ratio is 3γ²/(45a² + 4γ²), which is 0.75 unless the mode keeps the whole symmetry. For the strongest line, at 347 cm⁻¹ (A′), a² = 58.7134 and γ² = 4.7299 Å⁴/amu, so 45a² + 7γ² = 2675.21. A line's area is the activity times (ν₀ − ν)⁴ (n + 1)/ν, where ν₀ is the laser's 18,797 cm⁻¹ and n is the mode's occupation, here 0.234 at 300 K. These modes include polar ones. Light that is sent straight back makes a wave along its own path, whose field mixes those modes and moves some of their scattering to other frequencies. So the waves were found for 300 directions, and each one's scattering was shared among the modes that it is made of, with a weight of 1/(1 + (Δ/15 cm⁻¹)⁴) for its distance Δ from each. That usually lowers a polar line's activity, and mixing can raise it. The depolarisation ratios are those of the plain tensors. For this line the activity that is seen becomes 2473.93. As the share of the light that is sent straight back, this line's is 800 × 10⁻⁹ per cm and steradian.

| cm⁻¹ | Symmetry | a² | γ² | Activity (Å⁴/amu) | Activity seen | Depolarisation | Area (strongest = 100) | Kinetic energy and motion |
| --- | --- | --- | --- | --- | --- | --- | --- | --- |
| 29.9 | A′ | 0.124 | 0.0509 | 5.93 | 4.50 | 0.03 | 13.6 | Pb 76%, Cl 21% |
| 30.1 | A″ | 0 | 0.0250 | 0.175 | 1.01 | 0.75 | 3.0 | Pb 81%, Cl 16% |
| 30.6 | A′ | 0.0173 | 0.135 | 1.72 | 2.76 | 0.31 | 8.0 | Pb 64%, Cl 27% |
| 32.3 | A″ | 0 | 0.150 | 1.05 | 1.15 | 0.75 | 3.0 | Pb 64%, Cl 32% |
| 34.2 | A″ | 0 | 1.07 | 7.49 | 7.60 | 0.75 | 17.9 | Pb 80% |
| 34.4 | A′ | 0.0475 | 1.53 | 12.9 | 12.2 | 0.56 | 28.4 | Pb 64%, Cl 35% |
| 37.1 | A′ | 0.0036 | 0.663 | 4.81 | 4.84 | 0.71 | 9.7 | Pb 55%, Cl 37% |
| 38.2 | A″ | 0 | 0.0585 | 0.409 | 2.15 | 0.75 | 4.1 | Pb 50%, Cl 31%, Pt 19% |
| 38.7 | A′ | 0.0381 | 1.32 | 11.0 | 8.16 | 0.57 | 15.1 | Pb 75%, Cl 16% |
| 44.0 | A″ | 0 | 0.274 | 1.92 | 1.92 | 0.75 | 2.8 | Pb 58%, Cl 35% |
| 46.4 | A″ | 0 | 0.484 | 3.39 | 3.45 | 0.75 | 4.5 | Cl 49%, Pb 44% |
| 48.6 | A′ | 0.164 | 0.356 | 9.86 | 9.30 | 0.12 | 11.1 | Pb 47%, Cl 44% |
| 51.8 | A′ | 0.0008 | 0.494 | 3.50 | 4.47 | 0.74 | 4.7 | Pb 46%, Cl 34%, Pt 20% |
| 53.5 | A″ | 0 | 0.457 | 3.20 | 3.62 | 0.75 | 3.6 | Pb 63%, Cl 24% |
| 54.8 | A′ | 0.0348 | 0.368 | 4.14 | 3.65 | 0.36 | 3.5 | Pb 70%, Cl 26% |
| 55.2 | A″ | 0 | 0.372 | 2.61 | 2.65 | 0.75 | 2.5 | Cl 54%, Pb 36% |
| 59.9 | A′ | 0.0254 | 0.735 | 6.29 | 4.41 | 0.54 | 3.6 | Pb 46%, Cl 44% |
| 62.7 | A″ | 0 | 0.231 | 1.62 | 1.47 | 0.75 | 1.1 | Cl 50%, Pt 26%, Pb 24% |
| 63.7 | A″ | 0 | 0.0745 | 0.522 | 2.70 | 0.75 | 1.9 | Cl 57%, Pb 26%, Pt 17% |
| 64.5 | A′ | 0.0129 | 0.223 | 2.14 | 3.06 | 0.45 | 2.2 | Cl 58%, Pb 27%, Pt 15% |
| 69.4 | A″ | 0 | 0.199 | 1.39 | 2.49 | 0.75 | 1.5 | Pb 52%, Cl 43% |
| 70.8 | A′ | 0.254 | 0.318 | 13.7 | 9.76 | 0.08 | 5.8 | Pb 42%, Cl 39%, Pt 19% |
| 79.4 | A′ | 0.204 | 1.11 | 16.9 | 17.4 | 0.24 | 8.3 | Pb 48%, Cl 46% |
| 80.2 | A″ | 0 | 0.703 | 4.92 | 5.70 | 0.75 | 2.7 | Cl 64%, Pb 32% |
| 80.5 | A′ | 0.0316 | 0.244 | 3.13 | 7.98 | 0.31 | 3.7 | Cl 58%, Pb 40% |
| 84.7 | A″ | 0 | 0.292 | 2.04 | 3.81 | 0.75 | 1.6 | Cl 54%, Pb 40% |
| 92.9 | A′ | 0.296 | 1.97 | 27.1 | 24.4 | 0.28 | 8.8 | Cl 81%, Pb 16% |
| 94.1 | A″ | 0 | 0.285 | 1.99 | 3.30 | 0.75 | 1.2 | Cl 62%, Pb 35% |
| 95.2 | A′ | 1.37 | 0.307 | 64.0 | 33.5 | 0.01 | 11.5 | Cl 87%; turns PtCl₆ groups |
| 96.0 | A″ | 0 | 0.292 | 2.05 | 9.28 | 0.75 | 3.1 | Cl 65%, Pb 30% |
| 101.1 | A″ | 0 | 0.172 | 1.20 | 5.40 | 0.75 | 1.7 | Pb 54%, Cl 44% |
| 105.1 | A′ | 0.117 | 1.74 | 17.4 | 21.6 | 0.43 | 6.2 | Cl 86% |
| 106.8 | A″ | 0 | 0.352 | 2.47 | 6.52 | 0.75 | 1.8 | Cl 81%, Pb 18%; stretches Pb–Cl |
| 113.3 | A″ | 0 | 0.151 | 1.06 | 2.81 | 0.75 | 0.7 | Cl 81%, Pb 17% |
| 113.8 | A′ | 0.0441 | 4.43 | 33.0 | 19.3 | 0.67 | 4.8 | Cl 90%; stretches Pb–Cl |
| 123.7 | A″ | 0 | 0.476 | 3.33 | 7.29 | 0.75 | 1.6 | Cl 93%; stretches Pb–Cl |
| 124.8 | A′ | 0.0712 | 4.32 | 33.4 | 25.9 | 0.63 | 5.5 | Cl 94%; stretches Pb–Cl |
| 131.2 | A′ | 0.0053 | 0.190 | 1.57 | 6.76 | 0.57 | 1.3 | Cl 93%; stretches Pb–Cl |
| 131.2 | A″ | 0 | 1.34 | 9.36 | 8.40 | 0.75 | 1.6 | Cl 95%; stretches Pb–Cl |
| 135.4 | A′ | 0.185 | 3.94 | 35.9 | 16.2 | 0.49 | 3.0 | Cl 96%; stretches Pb–Cl |
| 141.8 | A″ | 0 | 3.54 | 24.8 | 24.7 | 0.75 | 4.2 | Cl 94%; stretches Pb–Cl |
| 143.5 | A′ | 0.0301 | 2.47 | 18.7 | 24.1 | 0.66 | 4.0 | Cl 97%; bends PtCl₆ groups |
| 145.3 | A″ | 0 | 8.95 | 62.7 | 59.0 | 0.75 | 9.6 | Cl 94%; stretches Pb–Cl |
| 148.8 | A′ | 0.0670 | 5.20 | 39.4 | 35.0 | 0.66 | 5.5 | Cl 94%; stretches Pb–Cl |
| 149.5 | A″ | 0 | 0.0715 | 0.500 | 5.81 | 0.75 | 0.9 | Cl 96%; bends PtCl₆ groups |
| 152.1 | A′ | 0.0587 | 4.03 | 30.8 | 35.4 | 0.64 | 5.3 | Cl 96%; bends PtCl₆ groups |
| 154.3 | A″ | 0 | 16.2 | 113 | 113 | 0.75 | 16.6 | Cl 98%; bends PtCl₆ groups |
| 156.2 | A′ | 0.349 | 17.0 | 134 | 174 | 0.61 | 25.0 | Cl 93%; stretches Pb–Cl |
| 160.0 | A′ | 0.248 | 24.3 | 181 | 138 | 0.67 | 19.0 | Cl 98%; bends PtCl₆ groups |
| 160.7 | A″ | 0 | 10.8 | 75.3 | 84.3 | 0.75 | 11.5 | Cl 98%; bends PtCl₆ groups |
| 163.3 | A″ | 0 | 12.3 | 86.0 | 100 | 0.75 | 13.3 | Cl 95%; bends PtCl₆ groups |
| 169.5 | A′ | 0.0521 | 21.2 | 151 | 105 | 0.73 | 13.2 | Cl 94%; stretches Pb–Cl |
| 173.0 | A′ | 0.652 | 9.15 | 93.4 | 81.9 | 0.42 | 9.9 | Cl 96%; stretches Pb–Cl |
| 173.6 | A″ | 0 | 6.71 | 47.0 | 55.8 | 0.75 | 6.7 | Cl 96%; stretches Pb–Cl |
| 178.2 | A″ | 0 | 2.74 | 19.2 | 18.5 | 0.75 | 2.1 | Cl 93%; stretches Pb–Cl |
| 178.2 | A′ | 0.0020 | 0.953 | 6.76 | 22.4 | 0.73 | 2.6 | Cl 89%; bends PtCl₆ groups |
| 182.7 | A″ | 0 | 0.522 | 3.65 | 20.1 | 0.75 | 2.2 | Cl 83%, Pt 15%; bends PtCl₆ groups |
| 185.1 | A″ | 0 | 2.49 | 17.4 | 23.6 | 0.75 | 2.5 | Cl 88%; bends PtCl₆ groups |
| 187.0 | A′ | 0.0133 | 2.88 | 20.8 | 24.6 | 0.71 | 2.6 | Cl 94%; stretches Pb–Cl |
| 188.6 | A′ | 0.154 | 8.99 | 69.9 | 58.8 | 0.63 | 6.2 | Cl 93%; bends PtCl₆ groups |
| 192.1 | A′ | 0.427 | 1.71 | 31.2 | 38.3 | 0.20 | 3.9 | Cl 87%; bends PtCl₆ groups |
| 196.1 | A″ | 0 | 18.2 | 127 | 92.7 | 0.75 | 9.1 | Cl 93%; stretches Pb–Cl |
| 201.7 | A′ | 0.562 | 5.00 | 60.3 | 57.5 | 0.33 | 5.4 | Cl 88%; bends PtCl₆ groups |
| 202.8 | A″ | 0 | 5.37 | 37.6 | 24.7 | 0.75 | 2.3 | Cl 95%; stretches Pb–Cl |
| 203.0 | A″ | 0 | 1.14 | 7.99 | 20.5 | 0.75 | 1.9 | Cl 89%; bends PtCl₆ groups |
| 217.6 | A′ | 1.40 | 5.57 | 102 | 107 | 0.20 | 8.8 | Cl 94%; stretches Pb–Cl |
| 220.9 | A′ | 3.16 | 1.79 | 155 | 136 | 0.04 | 11.0 | Cl 98%; stretches Pb–Cl |
| 225.7 | A″ | 0 | 1.29 | 9.05 | 12.1 | 0.75 | 0.9 | Cl 98%; stretches Pb–Cl |
| 237.8 | A″ | 0 | 2.45 | 17.2 | 15.2 | 0.75 | 1.1 | Cl 99%; stretches Pb–Cl |
| 299.5 | A′ | 0.190 | 51.7 | 370 | 380 | 0.72 | 19.1 | Cl 90%; stretches Pt–Cl out of phase |
| 300.9 | A″ | 0 | 0.787 | 5.51 | 20.6 | 0.75 | 1.0 | Cl 88%; stretches Pt–Cl out of phase |
| 309.5 | A′ | 0.198 | 138 | 978 | 900 | 0.74 | 43.1 | Cl 92%; stretches Pt–Cl out of phase |
| 310.4 | A″ | 0 | 20.2 | 142 | 296 | 0.75 | 14.1 | Cl 94%; stretches Pt–Cl out of phase |
| 316.4 | A″ | 0 | 4.79 | 33.5 | 166 | 0.75 | 7.7 | Cl 80%, Pt 20%; stretches Pt–Cl out of phase |
| 317.8 | A′ | 16.1 | 12.0 | 810 | 536 | 0.05 | 24.6 | Cl 80%, Pt 20%; stretches Pt–Cl out of phase |
| 329.5 | A′ | 3.29 | 86.1 | 751 | 642 | 0.52 | 28.0 | Cl 82%, Pt 18%; stretches Pt–Cl out of phase |
| 330.2 | A″ | 0 | 13.1 | 91.6 | 344 | 0.75 | 14.9 | Cl 80%, Pt 20%; stretches Pt–Cl out of phase |
| 332.6 | A′ | 2.61 | 29.5 | 324 | 380 | 0.38 | 16.3 | Cl 81%, Pt 19%; stretches Pt–Cl out of phase |
| 336.5 | A″ | 0 | 4.31 | 30.2 | 30.4 | 0.75 | 1.3 | Cl 84%, Pt 16%; stretches Pt–Cl out of phase |
| 342.2 | A″ | 0 | 1.48 | 10.4 | 10.4 | 0.75 | 0.4 | Cl 94%; stretches Pt–Cl |
| 346.7 | A′ | 58.7 | 4.73 | 2675 | 2474 | 0.01 | 100.0 | Cl 93%; stretches Pt–Cl |

The Raman tensors are static ones, which hold for a laser well below the crystal's electronic transitions. On its k-mesh, r²SCAN+rVV10 gives a gap of 2.01 eV and a smallest direct gap of 2.08 eV. The r²SCAN run for the field gives a gap of 2.04 eV on its own mesh. The laser's 2.33 eV is above every gap calculated here, so the crystal is likely to absorb the light and scatter it resonantly.

These gaps are only a guide to where absorption starts, since semilocal functionals tend to make gaps too small, a k-mesh can miss the band edges, and excitons are left out. The modes' frequencies and symmetries don't depend on the laser, but the strengths are those of scattering far from resonance, and a spectrum measured with this laser may have different ones.

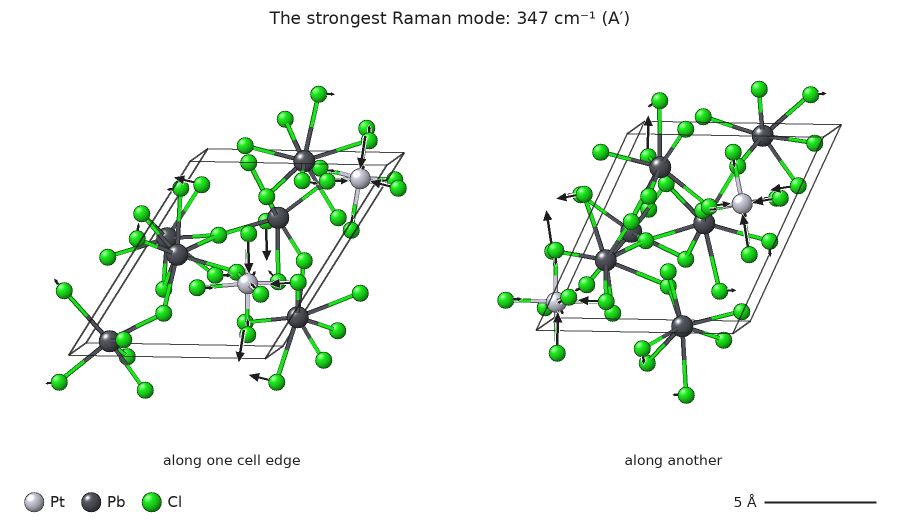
The strongest Raman mode of polymorph S6 of PtPb3Cl10, at 347 cm⁻¹ (A′). Its kinetic energy and motion: Cl 93%; stretches Pt–Cl. The arrows give the atoms' displacements, much enlarged and seen along two edges of the cell. Those under 15% of the largest are left out.

With each line a Lorentzian of 6 cm⁻¹, an assumed width, the spectrum's peaks are as follows, in % of the tallest.

| cm⁻¹ | Height |
| --- | --- |
| 34 | 68.0 |
| 48 | 24.5 |
| 70 | 11.5 |
| 80 | 17.5 |
| 95 | 23.6 |
| 105 | 11.7 |
| 114 | 8.8 |
| 125 | 10.0 |
| 146 | 23.6 |
| 156 | 53.8 |
| 160 | 52.3 |
| 170 | 28.5 |
| 172 | 28.4 |
| 188 | 15.5 |
| 196 | 15.2 |
| 202 | 13.3 |
| 220 | 16.6 |
| 238 | 2.4 |
| 300 | 25.9 |
| 310 | 62.3 |
| 317 | 42.1 |
| 330 | 56.4 |
| 347 | 100.0 |

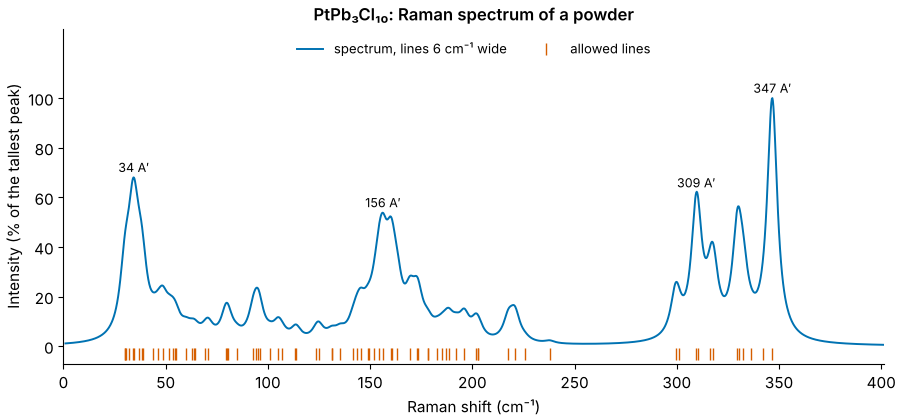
The Stokes Raman spectrum of a powder of polymorph S6 of PtPb3Cl10, for a laser at 532 nm and 300 K, with resonance left out, with an assumed width of 6 cm⁻¹. The ticks mark every real line that symmetry allows.

## Error bars

The program's bound of 0.348 Å² is 1% of the largest slope, 46.9 Å². An area goes as a slope's square, so the strongest lines' areas are within about 2%, and weak lines' less well.

The error bars are numerical, and rounded up. They leave out the functional's own error, which is usually the larger, and all effects of temperature.

```
Our DFT code, r²SCAN, the Raman tensors by third-order perturbation theory: 28 atoms (Cc at rest), 3×3×3 k-points, 500 eV, 4.0 min on one NVIDIA GB200 GPU
```

## Limits

The polarisability is the static one. Widths are assumed, and overtones and longitudinal lines are left out.
